# Phonon polaritons: Sr4Cu8Si5Se3O24, polymorph S12

The nominal charges in Sr4Cu8Si5Se3O24 are Sr +2, Cu +1, Si +4, Se +4 and O -2.

The modes are from r²SCAN+rVV10, and the response to a field from r²SCAN, in our DFT code.

Light and a polar vibration of the same frequency mix into a phonon polariton. Its wave vector is k = 2πν√ε(ν), where ε(ν) is ε∞ plus each mode's S/(ν₀² − ν²). The strengths S follow from the Born charges and the modes, and are printed in the log of the infrared spectrum.

With ε∞ of 3.744, 3.948 and 3.680 along x, y and z, and without damping, these give the following. A dash marks a negative permittivity, at which no wave travels. Only the diagonal is used, which is approximate in a crystal of this low symmetry.

| cm⁻¹ | ε xx | ε yy | ε zz | k/2π along x, y, z's fields (cm⁻¹) |
| --- | --- | --- | --- | --- |
| 15.4 | 9.19 | 7.85 | 9.61 | 47 43 48 |
| 30.4 | 9.56 | 8.00 | 10.19 | 94 86 97 |
| 45.4 | 10.69 | 8.49 | 12.12 | 148 132 158 |
| 60.4 | 9.82 | 8.36 | 7.36 | 189 175 164 |
| 75.4 | 31.63 | 8.87 | -39.79 | 424 225 – |
| 90.4 | 7.81 | 4.70 | -6.40 | 253 196 – |
| 105.4 | -2.29 | 6.55 | 8.37 | – 270 305 |
| 120.4 | 8.77 | 9.08 | 7.43 | 356 363 328 |
| 135.4 | 13.53 | 4.61 | -2.16 | 498 291 – |
| 150.4 | 15.97 | 7.23 | 6.44 | 601 404 382 |
| 165.4 | -3.65 | 5.24 | -11.85 | – 379 – |
| 180.4 | 17.72 | 7.08 | 6.20 | 759 480 449 |
| 195.4 | -1.74 | 5.93 | -3.71 | – 476 – |
| 210.4 | 2.07 | 2.92 | -0.85 | 303 360 – |
| 225.4 | 0.63 | -10.14 | -3.84 | 179 – – |
| 240.4 | 2.90 | 4.71 | -1.26 | 409 522 – |
| 255.4 | 4.05 | 8.28 | 2.50 | 514 735 404 |
| 270.4 | 17.50 | 5.14 | 4.74 | 1131 613 588 |
| 285.4 | 4.50 | 6.78 | 5.49 | 606 743 669 |
| 300.4 | 5.86 | 8.43 | 4.83 | 727 872 660 |
| 315.4 | 4.83 | 4.12 | 4.03 | 693 640 633 |
| 330.4 | 3.61 | 4.79 | 5.33 | 628 723 763 |
| 345.4 | 3.46 | 4.26 | 5.78 | 643 713 831 |
| 360.4 | 9.44 | 6.48 | 10.71 | 1107 917 1179 |
| 375.4 | -4.61 | 1.98 | -9.68 | – 528 – |
| 390.4 | 2.90 | 7.11 | 4.21 | 665 1041 801 |
| 405.4 | 11.60 | 11.16 | 7.18 | 1381 1354 1086 |
| 420.4 | 2.94 | 2.26 | 4.88 | 721 631 929 |
| 435.4 | -5.71 | -6.44 | 0.21 | – – 201 |
| 450.4 | 9.35 | 1.01 | 2.71 | 1377 452 741 |
| 465.4 | 33.57 | 20.32 | 15.69 | 2697 2098 1843 |
| 480.4 | -0.40 | 2.94 | 4.54 | – 824 1024 |
| 495.4 | 9.89 | 16.69 | 8.96 | 1558 2024 1483 |
| 510.4 | 88.08 | 114.53 | 85.09 | 4790 5462 4708 |
| 525.4 | 3.05 | 0.84 | 4.61 | 918 480 1128 |
| 540.4 | 190.06 | 1916.84 | 1026.10 | 7450 23660 17310 |
| 555.4 | 3.88 | 0.99 | 5.99 | 1094 553 1359 |
| 570.4 | 4.85 | 3.73 | 12.02 | 1257 1102 1977 |
| 585.4 | 0.39 | 2.96 | -17.21 | 366 1007 – |
| 600.4 | 3.93 | 4.11 | 1.58 | 1191 1217 754 |
| 615.4 | 5.66 | 4.99 | 5.40 | 1464 1375 1430 |
| 630.4 | 4.27 | 7.00 | 2.98 | 1302 1668 1089 |
| 645.4 | 5.35 | 3.52 | 3.89 | 1493 1211 1273 |
| 660.4 | 1.83 | 2.21 | 3.85 | 893 981 1296 |
| 675.4 | 4.90 | 4.39 | 4.05 | 1495 1415 1360 |
| 690.4 | 9.40 | -0.32 | 11.11 | 2116 – 2301 |
| 705.4 | 3.06 | 1.30 | -2.09 | 1235 804 – |
| 720.4 | 1.99 | 3.59 | 2.46 | 1017 1366 1131 |
| 735.4 | 2.59 | 2.83 | 3.57 | 1183 1236 1389 |
| 750.4 | 4.04 | 3.82 | 5.92 | 1509 1466 1826 |
| 765.4 | 5.18 | 8.67 | 6.92 | 1741 2254 2013 |
| 780.4 | 2.39 | 2.62 | 2.66 | 1206 1263 1272 |
| 795.4 | 2.59 | 3.53 | -0.06 | 1280 1495 – |
| 810.4 | 3.94 | 4.18 | 2.83 | 1610 1657 1364 |
| 825.4 | 4.83 | 5.28 | 3.55 | 1814 1896 1556 |
| 840.4 | 0.41 | -5.45 | 4.17 | 541 – 1716 |
| 855.4 | 8.90 | 3.76 | 9.92 | 2551 1658 2694 |
| 870.4 | 5.81 | 4.46 | 3.56 | 2099 1838 1642 |
| 885.4 | 3.76 | 6.04 | 2.78 | 1717 2177 1477 |
| 900.4 | 9.29 | 39.55 | 4.13 | 2744 5663 1830 |
| 915.4 | 1.60 | 2.71 | 3.79 | 1158 1506 1782 |
| 930.4 | 3.93 | 15.13 | 4.90 | 1845 3619 2059 |
| 945.4 | 5.08 | 0.44 | 7.16 | 2130 630 2530 |
| 960.4 | 3.28 | -2.84 | -3.64 | 1741 – – |
| 975.4 | 9.00 | 1.79 | 2.27 | 2926 1304 1468 |
| 990.4 | -0.48 | 2.39 | 3.25 | – 1530 1785 |
| 1005.4 | 0.61 | 1.22 | 4.06 | 787 1112 2025 |
| 1020.4 | 4.61 | 2.91 | 5.94 | 2190 1740 2487 |
| 1035.4 | -0.97 | 3.08 | -0.18 | – 1816 – |
| 1050.4 | 3.63 | 5.13 | 6.50 | 2002 2380 2678 |
| 1065.4 | 3.79 | 5.74 | 14.39 | 2073 2553 4041 |
| 1080.4 | 2.04 | 2.02 | 0.44 | 1545 1536 719 |
| 1095.4 | 3.73 | 3.29 | 4.15 | 2114 1987 2231 |
| 1110.4 | 0.91 | 1.81 | -0.66 | 1060 1493 – |
| 1125.4 | 2.00 | 2.48 | 1.27 | 1592 1773 1269 |
| 1140.4 | 2.32 | 2.70 | 1.82 | 1738 1875 1539 |
| 1155.4 | 2.50 | 2.83 | 2.12 | 1829 1945 1682 |
| 1170.4 | 2.63 | 2.93 | 2.31 | 1899 2004 1781 |
| 1185.4 | 2.73 | 3.01 | 2.46 | 1958 2055 1858 |
| 1200.4 | 2.81 | 3.07 | 2.57 | 2011 2103 1924 |
| 1215.4 | 2.87 | 3.12 | 2.66 | 2059 2147 1982 |
| 1230.4 | 2.93 | 3.17 | 2.73 | 2105 2190 2034 |
| 1245.4 | 2.97 | 3.21 | 2.80 | 2148 2231 2082 |
| 1260.4 | 3.02 | 3.24 | 2.85 | 2189 2270 2128 |
| 1275.4 | 3.05 | 3.28 | 2.90 | 2229 2309 2171 |
| 1290.4 | 3.09 | 3.31 | 2.94 | 2268 2346 2212 |
| 1305.4 | 3.12 | 3.33 | 2.98 | 2305 2383 2252 |
| 1320.4 | 3.15 | 3.36 | 3.01 | 2342 2420 2291 |
| 1335.4 | 3.17 | 3.38 | 3.04 | 2378 2455 2329 |
| 1350.4 | 3.20 | 3.40 | 3.07 | 2414 2491 2366 |
| 1365.4 | 3.22 | 3.42 | 3.10 | 2449 2526 2402 |
| 1380.4 | 3.24 | 3.44 | 3.12 | 2484 2560 2438 |
| 1395.4 | 3.26 | 3.46 | 3.14 | 2518 2595 2473 |

Where some of the whole tensor's principal values are negative and others positive the crystal is hyperbolic, and guides light on cones. These are the ranges over which the number of negative values stays the same, leaving out those narrower than 3 cm⁻¹:

| From (cm⁻¹) | To (cm⁻¹) | Signs |
| --- | --- | --- |
| 78 | 81 | one principal value negative |
| 172 | 176 | one principal value negative |
| 185 | 193 | one principal value negative |
| 199 | 202 | one principal value negative |
| 224 | 230 | one principal value negative |
| 237 | 242 | one principal value negative |
| 307 | 311 | one principal value negative |
| 371 | 375 | one principal value negative |
| 412 | 416 | one principal value negative |
| 416 | 421 | one principal value negative |
| 430 | 433 | one principal value negative |
| 442 | 447 | one principal value negative |
| 448 | 452 | one principal value negative |
| 454 | 458 | one principal value negative |
| 466 | 470 | one principal value negative |
| 478 | 482 | one principal value negative |
| 519 | 526 | one principal value negative |
| 541 | 546 | one principal value negative |
| 548 | 553 | one principal value negative |
| 579 | 585 | one principal value negative |
| 585 | 595 | one principal value negative |
| 618 | 622 | one principal value negative |
| 639 | 642 | one principal value negative |
| 656 | 661 | one principal value negative |
| 682 | 685 | one principal value negative |
| 686 | 692 | one principal value negative |
| 699 | 710 | one principal value negative |
| 715 | 719 | one principal value negative |
| 723 | 728 | one principal value negative |
| 757 | 760 | one principal value negative |
| 768 | 773 | one principal value negative |
| 792 | 796 | one principal value negative |
| 839 | 844 | one principal value negative |
| 859 | 866 | one principal value negative |
| 873 | 879 | one principal value negative |
| 901 | 905 | one principal value negative |
| 906 | 916 | one principal value negative |
| 934 | 944 | one principal value negative |
| 953 | 958 | one principal value negative |
| 958 | 963 | two negative |
| 982 | 992 | one principal value negative |
| 1027 | 1033 | one principal value negative |
| 1055 | 1063 | one principal value negative |
| 1068 | 1087 | one principal value negative |
| 1102 | 1117 | one principal value negative |

A flat face binds a surface polariton near where ε rises through −1, and a small sphere resonates where it rises through −2. Taking each axis as if it were isotropic, and leaving out crossings that lie within 1 cm⁻¹ of a mode with strength along that axis:

| Axis | ε = −1 (cm⁻¹) | ε = −2 (cm⁻¹) |
| --- | --- | --- |
| x | 80, 147, 157, 167, 178, 197, 221, 383, 413, 457, 469, 480, 580, 658, 702, 718, 725, 775, 840, 861, 875, 910, 955, 990, 1004, 1030, 1035, 1057, 1070, 1106 | 79, 147, 157, 166, 178, 191, 195, 376, 382, 457, 468, 480, 498, 580, 658, 702, 718, 725, 775, 840, 861, 875, 909, 955, 988, 1004, 1030, 1035, 1057, 1069, 1105 |
| y | 175, 185, 200, 204, 227, 261, 419, 432, 467, 499, 544, 552, 642, 659, 674, 690, 694, 701, 724, 771, 842, 904, 909, 942, 962, 1004, 1057, 1071, 1104 | 175, 185, 199, 204, 227, 261, 419, 432, 446, 467, 498, 543, 551, 641, 658, 674, 689, 693, 770, 841, 904, 908, 941, 961, 1057, 1070, 1104 |
| z | 59, 71, 80, 96, 125, 167, 196, 210, 226, 241, 363, 376, 431, 542, 583, 592, 620, 707, 759, 771, 795, 862, 875, 956, 962, 1029, 1035, 1057, 1077, 1110 | 59, 71, 80, 166, 196, 210, 226, 240, 363, 376, 431, 542, 583, 590, 620, 705, 759, 770, 794, 862, 874, 956, 961, 1029, 1035, 1057, 1075, 1108 |

With a break of under 0.5 cm⁻¹ taken as none, the widest band in which ε is under −1 is 158.3–166.8 cm⁻¹ along x, 933.4–942.2 cm⁻¹ along y and 1068.0–1076.5 cm⁻¹ along z. Such a band can end within 1 cm⁻¹ of a mode, and so at a crossing that the table leaves out.

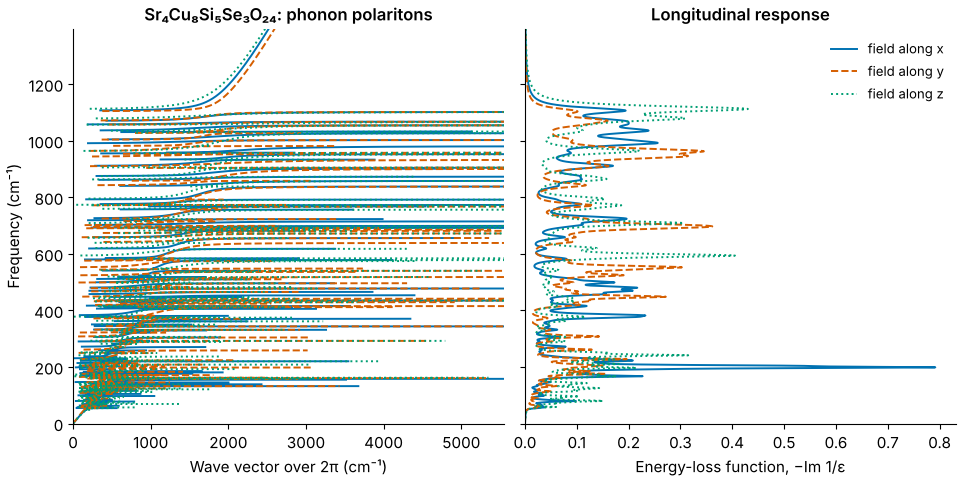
Left: the dispersion of light in polymorph S12 of Sr4Cu8Si5Se3O24, without damping, for a field along each Cartesian axis. No wave travels where a curve is missing. Right: the energy-loss function with the assumed widths, which peaks at the longitudinal frequencies.

The widest ranges over which it is hyperbolic without a break, on a grid with steps of 0.23 cm⁻¹, are 181–202, 1068–1087 and 579–595 cm⁻¹.
